# Infrared spectrum and reflectivity: K4TaNbVSbO12, polymorph S14

The nominal charges in K4TaNbVSbO12 are K +1, Ta +5, Nb +5, V +5, Sb +5 and O -2.

The state of this polymorph that was run is S39.

## The lines

A vibration absorbs infrared light if it moves charge. Its dipole p is the sum over the atoms of the Born charge times the mass-weighted eigenvector over the root of the mass. The modes are from r²SCAN+rVV10 and the Born charges from r²SCAN, both in our DFT code. A line's strength, averaged over directions, is 974.88 |p|² in km/mol of cells, with p in e/√amu. For the strongest, at 135 cm⁻¹ (A′), that is 974.88 × 9.73964 = 9495.0 km/mol, or 3165.0 for each of the cell's 3 formula units.

| cm⁻¹ | µm | Symmetry | Strength (km/mol per formula unit) | Share of all (%) | Share along x, y, z (%) | Kinetic energy and motion |
| --- | --- | --- | --- | --- | --- | --- |
| 73.5 | 136.0 | A″ (∥ b) | 0.0291 | 0.0 | 0 100 0 | Ta 41%, Nb 19%, Sb 18% |
| 75.4 | 132.7 | A′ (⊥ b) | 27.6 | 0.1 | 2 0 98 | Ta 38%, Sb 19%, Nb 18% |
| 81.5 | 122.8 | A″ (∥ b) | 17.2 | 0.1 | 0 100 0 | Ta 39%, Nb 17% |
| 83.5 | 119.8 | A′ (⊥ b) | 32.3 | 0.1 | 39 0 61 | Ta 36%, Sb 16%, Nb 16% |
| 98.2 | 101.8 | A′ (⊥ b) | 100 | 0.3 | 7 0 93 | Ta 46%, Nb 19% |
| 102.6 | 97.5 | A″ (∥ b) | 34.2 | 0.1 | 0 100 0 | V 39%, O 32%, K 24%; shifts VO₄ groups |
| 103.2 | 96.9 | A′ (⊥ b) | 16.2 | 0.1 | 3 0 97 | Ta 50%, Nb 20% |
| 103.5 | 96.7 | A″ (∥ b) | 0.251 | 0.0 | 0 100 0 | V 39%, O 33%, K 25%; shifts VO₄ groups |
| 117.9 | 84.8 | A″ (∥ b) | 316 | 1.0 | 0 100 0 | Ta 28%, V 22%, O 21% |
| 122.6 | 81.5 | A′ (⊥ b) | 318 | 1.0 | 73 0 27 | Ta 30%, V 19%, O 19% |
| 134.5 | 74.3 | A′ (⊥ b) | 3165 | 10.2 | 1 0 99 | O 36%, Ta 28%, K 24% |
| 149.3 | 67.0 | A″ (∥ b) | 385 | 1.2 | 0 100 0 | K 49%, O 22%, Ta 16% |
| 150.9 | 66.3 | A″ (∥ b) | 22.0 | 0.1 | 0 100 0 | K 53%, O 21% |
| 151.7 | 65.9 | A′ (⊥ b) | 29.9 | 0.1 | 96 0 4 | K 41%, O 22%, Sb 15% |
| 154.3 | 64.8 | A′ (⊥ b) | 32.5 | 0.1 | 99 0 1 | K 46%, O 33% |
| 156.6 | 63.9 | A′ (⊥ b) | 96.1 | 0.3 | 2 0 98 | K 56%, O 32% |
| 157.9 | 63.3 | A′ (⊥ b) | 72.6 | 0.2 | 100 0 0 | K 51%, O 25% |
| 158.8 | 63.0 | A″ (∥ b) | 4.87 | 0.0 | 0 100 0 | K 55%, O 22% |
| 159.9 | 62.6 | A′ (⊥ b) | 141 | 0.5 | 73 0 27 | K 58%, O 25% |
| 160.7 | 62.2 | A″ (∥ b) | 169 | 0.5 | 0 100 0 | K 55%, O 24% |
| 163.3 | 61.2 | A′ (⊥ b) | 173 | 0.6 | 75 0 25 | K 67% |
| 164.7 | 60.7 | A′ (⊥ b) | 334 | 1.1 | 24 0 76 | K 61%, O 19% |
| 166.3 | 60.1 | A′ (⊥ b) | 80.7 | 0.3 | 77 0 23 | K 71% |
| 168.0 | 59.5 | A′ (⊥ b) | 181 | 0.6 | 0 0 100 | K 71% |
| 169.9 | 58.9 | A′ (⊥ b) | 17.5 | 0.1 | 28 0 72 | K 82% |
| 170.5 | 58.6 | A′ (⊥ b) | 17.1 | 0.1 | 100 0 0 | K 79% |
| 171.6 | 58.3 | A′ (⊥ b) | 126 | 0.4 | 64 0 36 | K 70% |
| 172.3 | 58.0 | A′ (⊥ b) | 58.9 | 0.2 | 2 0 98 | K 77% |
| 173.5 | 57.6 | A″ (∥ b) | 805 | 2.6 | 0 100 0 | K 44%, O 31% |
| 174.0 | 57.5 | A′ (⊥ b) | 30.9 | 0.1 | 45 0 55 | K 77% |
| 175.7 | 56.9 | A″ (∥ b) | 1.79 | 0.0 | 0 100 0 | K 95% |
| 175.8 | 56.9 | A′ (⊥ b) | 1.20 | 0.0 | 91 0 9 | K 87% |
| 176.1 | 56.8 | A′ (⊥ b) | 32.3 | 0.1 | 1 0 99 | K 83% |
| 177.8 | 56.3 | A″ (∥ b) | 27.3 | 0.1 | 0 100 0 | K 59%, O 23% |
| 179.4 | 55.7 | A′ (⊥ b) | 10.7 | 0.0 | 0 0 100 | K 82% |
| 180.2 | 55.5 | A′ (⊥ b) | 9.60 | 0.0 | 19 0 81 | K 82% |
| 182.2 | 54.9 | A′ (⊥ b) | 324 | 1.0 | 2 0 98 | K 84% |
| 182.9 | 54.7 | A″ (∥ b) | 0.103 | 0.0 | 0 100 0 | O 61%, K 37% |
| 184.4 | 54.2 | A″ (∥ b) | 40.8 | 0.1 | 0 100 0 | O 57%, K 41% |
| 185.3 | 54.0 | A′ (⊥ b) | 81.5 | 0.3 | 40 0 60 | K 82% |
| 186.4 | 53.7 | A″ (∥ b) | 4.44 | 0.0 | 0 100 0 | K 74%, O 24% |
| 187.6 | 53.3 | A″ (∥ b) | 23.0 | 0.1 | 0 100 0 | K 59%, O 39% |
| 188.2 | 53.1 | A′ (⊥ b) | 529 | 1.7 | 0 0 100 | K 79% |
| 189.6 | 52.7 | A″ (∥ b) | 29.0 | 0.1 | 0 100 0 | O 52%, K 36% |
| 190.4 | 52.5 | A″ (∥ b) | 10.3 | 0.0 | 0 100 0 | K 44%, O 41% |
| 196.9 | 50.8 | A′ (⊥ b) | 25.9 | 0.1 | 56 0 44 | O 55%, K 40% |
| 198.4 | 50.4 | A′ (⊥ b) | 29.9 | 0.1 | 27 0 73 | O 50%, K 42% |
| 199.2 | 50.2 | A′ (⊥ b) | 53.3 | 0.2 | 99 0 1 | K 81% |
| 200.6 | 49.8 | A″ (∥ b) | 15.0 | 0.0 | 0 100 0 | O 56%, K 39% |
| 202.3 | 49.4 | A″ (∥ b) | 17.4 | 0.1 | 0 100 0 | O 62%, K 32% |
| 205.1 | 48.7 | A′ (⊥ b) | 581 | 1.9 | 8 0 92 | K 67% |
| 205.5 | 48.7 | A″ (∥ b) | 171 | 0.6 | 0 100 0 | K 46%, O 46% |
| 206.5 | 48.4 | A″ (∥ b) | 142 | 0.5 | 0 100 0 | O 53%, K 39% |
| 207.4 | 48.2 | A′ (⊥ b) | 184 | 0.6 | 0 0 100 | K 65% |
| 209.2 | 47.8 | A″ (∥ b) | 1.28 | 0.0 | 0 100 0 | O 73%, K 23% |
| 210.0 | 47.6 | A″ (∥ b) | 5.36 | 0.0 | 0 100 0 | O 76%, K 20% |
| 210.3 | 47.6 | A′ (⊥ b) | 401 | 1.3 | 29 0 71 | K 42%, O 31% |
| 211.2 | 47.4 | A″ (∥ b) | 646 | 2.1 | 0 100 0 | O 61%, K 32% |
| 211.2 | 47.3 | A′ (⊥ b) | 620 | 2.0 | 0 0 100 | K 47%, O 42% |
| 213.3 | 46.9 | A″ (∥ b) | 1369 | 4.4 | 0 100 0 | O 69%, K 25% |
| 217.6 | 45.9 | A″ (∥ b) | 27.8 | 0.1 | 0 100 0 | O 81% |
| 219.2 | 45.6 | A″ (∥ b) | 56.1 | 0.2 | 0 100 0 | O 83% |
| 220.1 | 45.4 | A′ (⊥ b) | 184 | 0.6 | 100 0 0 | O 37%, K 35% |
| 221.2 | 45.2 | A′ (⊥ b) | 94.3 | 0.3 | 90 0 10 | K 43%, O 41% |
| 221.3 | 45.2 | A″ (∥ b) | 49.2 | 0.2 | 0 100 0 | O 84% |
| 222.0 | 45.0 | A″ (∥ b) | 19.5 | 0.1 | 0 100 0 | O 87% |
| 224.7 | 44.5 | A′ (⊥ b) | 204 | 0.7 | 100 0 0 | K 46%, O 36% |
| 225.3 | 44.4 | A″ (∥ b) | 7.95 | 0.0 | 0 100 0 | O 73%, K 21% |
| 227.9 | 43.9 | A′ (⊥ b) | 91.6 | 0.3 | 96 0 4 | K 61%, O 21% |
| 229.3 | 43.6 | A′ (⊥ b) | 537 | 1.7 | 87 0 13 | O 53%, K 23% |
| 230.4 | 43.4 | A′ (⊥ b) | 55.1 | 0.2 | 72 0 28 | K 33%, O 23%, Sb 20% |
| 231.3 | 43.2 | A″ (∥ b) | 195 | 0.6 | 0 100 0 | O 74% |
| 232.9 | 42.9 | A′ (⊥ b) | 1478 | 4.8 | 91 0 9 | O 57%, K 25% |
| 241.6 | 41.4 | A″ (∥ b) | 27.5 | 0.1 | 0 100 0 | O 69% |
| 242.8 | 41.2 | A′ (⊥ b) | 492 | 1.6 | 51 0 49 | O 33%, K 18%, Ta 17% |
| 246.7 | 40.5 | A″ (∥ b) | 9.70 | 0.0 | 0 100 0 | O 81% |
| 248.5 | 40.2 | A′ (⊥ b) | 346 | 1.1 | 30 0 70 | O 50%, K 18% |
| 254.7 | 39.3 | A′ (⊥ b) | 51.9 | 0.2 | 6 0 94 | O 59% |
| 260.3 | 38.4 | A′ (⊥ b) | 78.7 | 0.3 | 46 0 54 | O 44%, K 17% |
| 267.8 | 37.3 | A′ (⊥ b) | 127 | 0.4 | 1 0 99 | O 43% |
| 270.6 | 37.0 | A′ (⊥ b) | 350 | 1.1 | 27 0 73 | O 41%, Nb 18% |
| 275.4 | 36.3 | A″ (∥ b) | 0.118 | 0.0 | 0 100 0 | O 41%, Ta 18%, Nb 18% |
| 277.8 | 36.0 | A′ (⊥ b) | 601 | 1.9 | 100 0 0 | O 26%, Sb 24%, Nb 20% |
| 279.7 | 35.8 | A′ (⊥ b) | 9.97 | 0.0 | 88 0 12 | O 34%, Nb 15%, K 15% |
| 280.7 | 35.6 | A″ (∥ b) | 289 | 0.9 | 0 100 0 | O 43%, Nb 18%, Ta 16% |
| 283.2 | 35.3 | A″ (∥ b) | 99.5 | 0.3 | 0 100 0 | O 75% |
| 284.5 | 35.1 | A″ (∥ b) | 97.3 | 0.3 | 0 100 0 | O 65% |
| 285.6 | 35.0 | A′ (⊥ b) | 147 | 0.5 | 14 0 86 | O 49% |
| 287.2 | 34.8 | A″ (∥ b) | 9.81 | 0.0 | 0 100 0 | O 97% |
| 291.9 | 34.3 | A′ (⊥ b) | 108 | 0.3 | 49 0 51 | Nb 29%, O 27%, Sb 25% |
| 292.8 | 34.2 | A′ (⊥ b) | 0.288 | 0.0 | 89 0 11 | O 96% |
| 294.2 | 34.0 | A′ (⊥ b) | 37.8 | 0.1 | 8 0 92 | O 48%, Sb 24%, Nb 16% |
| 296.0 | 33.8 | A″ (∥ b) | 0.603 | 0.0 | 0 100 0 | O 99% |
| 298.7 | 33.5 | A″ (∥ b) | 14.5 | 0.0 | 0 100 0 | O 97% |
| 299.3 | 33.4 | A′ (⊥ b) | 101 | 0.3 | 0 0 100 | O 39%, Nb 25%, Sb 23% |
| 300.9 | 33.2 | A″ (∥ b) | 0.617 | 0.0 | 0 100 0 | O 54%, Sb 21%, Nb 17% |
| 302.2 | 33.1 | A″ (∥ b) | 22.9 | 0.1 | 0 100 0 | O 79% |
| 305.0 | 32.8 | A″ (∥ b) | 8.82 | 0.0 | 0 100 0 | O 46%, Sb 25%, Nb 20% |
| 305.8 | 32.7 | A′ (⊥ b) | 29.8 | 0.1 | 73 0 27 | O 44%, Nb 27%, Sb 22% |
| 306.3 | 32.6 | A′ (⊥ b) | 8.44 | 0.0 | 64 0 36 | O 66%, Sb 18% |
| 308.0 | 32.5 | A″ (∥ b) | 0.493 | 0.0 | 0 100 0 | O 99% |
| 310.8 | 32.2 | A′ (⊥ b) | 31.3 | 0.1 | 36 0 64 | O 70%, Sb 15% |
| 313.6 | 31.9 | A″ (∥ b) | 64.1 | 0.2 | 0 100 0 | Sb 33%, Nb 33%, O 30% |
| 314.1 | 31.8 | A′ (⊥ b) | 0.199 | 0.0 | 94 0 6 | O 90% |
| 320.6 | 31.2 | A″ (∥ b) | 0.0093 | 0.0 | 0 100 0 | O 98% |
| 329.9 | 30.3 | A″ (∥ b) | 0.643 | 0.0 | 0 100 0 | O 99% |
| 331.1 | 30.2 | A″ (∥ b) | 0.310 | 0.0 | 0 100 0 | O 97% |
| 335.5 | 29.8 | A′ (⊥ b) | 56.2 | 0.2 | 100 0 0 | O 96%; bends VO₄ groups |
| 344.9 | 29.0 | A′ (⊥ b) | 14.2 | 0.0 | 0 0 100 | O 92% |
| 358.2 | 27.9 | A″ (∥ b) | 0.185 | 0.0 | 0 100 0 | O 69% |
| 359.2 | 27.8 | A″ (∥ b) | 0.157 | 0.0 | 0 100 0 | O 69% |
| 361.3 | 27.7 | A′ (⊥ b) | 5.10 | 0.0 | 4 0 96 | O 80% |
| 362.2 | 27.6 | A′ (⊥ b) | 0.165 | 0.0 | 7 0 93 | O 81% |
| 368.7 | 27.1 | A″ (∥ b) | 0.155 | 0.0 | 0 100 0 | O 100%; bends VO₄ groups |
| 377.3 | 26.5 | A′ (⊥ b) | 4.76 | 0.0 | 2 0 98 | O 42%, V 38% |
| 386.3 | 25.9 | A′ (⊥ b) | 5.30 | 0.0 | 7 0 93 | O 53%, V 31% |
| 392.2 | 25.5 | A″ (∥ b) | 452 | 1.5 | 0 100 0 | O 76%, V 24%; bends VO₄ groups |
| 394.8 | 25.3 | A″ (∥ b) | 21.4 | 0.1 | 0 100 0 | O 96% |
| 395.4 | 25.3 | A′ (⊥ b) | 0.0041 | 0.0 | 100 0 0 | O 97% |
| 400.0 | 25.0 | A″ (∥ b) | 40.3 | 0.1 | 0 100 0 | O 96% |
| 400.9 | 24.9 | A′ (⊥ b) | 0.0953 | 0.0 | 82 0 18 | O 97% |
| 401.3 | 24.9 | A″ (∥ b) | 0.178 | 0.0 | 0 100 0 | O 97% |
| 402.5 | 24.8 | A′ (⊥ b) | 1.03 | 0.0 | 5 0 95 | O 88% |
| 406.3 | 24.6 | A′ (⊥ b) | 4.73 | 0.0 | 68 0 32 | O 96% |
| 406.5 | 24.6 | A″ (∥ b) | 1.99 | 0.0 | 0 100 0 | O 97% |
| 418.0 | 23.9 | A′ (⊥ b) | 2.78 | 0.0 | 84 0 16 | O 94% |
| 419.0 | 23.9 | A′ (⊥ b) | 0.703 | 0.0 | 6 0 94 | O 94% |
| 427.8 | 23.4 | A′ (⊥ b) | 194 | 0.6 | 100 0 0 | O 75%, V 22%; bends VO₄ groups |
| 429.5 | 23.3 | A″ (∥ b) | 6.19 | 0.0 | 0 100 0 | O 99%; bends VO₄ groups |
| 431.0 | 23.2 | A″ (∥ b) | 0.0371 | 0.0 | 0 100 0 | O 99%; bends VO₄ groups |
| 435.2 | 23.0 | A′ (⊥ b) | 3.75 | 0.0 | 74 0 26 | O 91% |
| 439.8 | 22.7 | A′ (⊥ b) | 42.7 | 0.1 | 99 0 1 | O 85% |
| 442.5 | 22.6 | A′ (⊥ b) | 31.5 | 0.1 | 94 0 6 | O 85% |
| 443.5 | 22.5 | A′ (⊥ b) | 17.0 | 0.1 | 99 0 1 | O 87% |
| 446.5 | 22.4 | A′ (⊥ b) | 0.0706 | 0.0 | 86 0 14 | O 90% |
| 448.4 | 22.3 | A′ (⊥ b) | 22.6 | 0.1 | 100 0 0 | O 83% |
| 450.1 | 22.2 | A′ (⊥ b) | 4.03 | 0.0 | 29 0 71 | O 88%; bends VO₄ groups |
| 453.6 | 22.0 | A′ (⊥ b) | 3.96 | 0.0 | 10 0 90 | O 74% |
| 456.3 | 21.9 | A′ (⊥ b) | 26.6 | 0.1 | 5 0 95 | O 77% |
| 464.9 | 21.5 | A′ (⊥ b) | 12.2 | 0.0 | 98 0 2 | O 71%, V 19% |
| 501.2 | 20.0 | A′ (⊥ b) | 30.6 | 0.1 | 19 0 81 | O 76%, V 20%; bends VO₄ groups |
| 511.3 | 19.6 | A″ (∥ b) | 9.42 | 0.0 | 0 100 0 | O 99%; stretches Ta–O and Nb–O |
| 512.1 | 19.5 | A′ (⊥ b) | 8.54 | 0.0 | 45 0 55 | O 75%, V 20% |
| 514.4 | 19.4 | A″ (∥ b) | 28.5 | 0.1 | 0 100 0 | O 100%; stretches Ta–O and Nb–O |
| 517.1 | 19.3 | A″ (∥ b) | 1053 | 3.4 | 0 100 0 | O 100%; stretches Ta–O and Nb–O |
| 519.4 | 19.3 | A′ (⊥ b) | 110 | 0.4 | 17 0 83 | O 100%; stretches Ta–O and Nb–O |
| 522.8 | 19.1 | A′ (⊥ b) | 45.3 | 0.1 | 53 0 47 | O 98% |
| 525.8 | 19.0 | A′ (⊥ b) | 1332 | 4.3 | 21 0 79 | O 99%; stretches Ta–O and Nb–O |
| 545.7 | 18.3 | A″ (∥ b) | 121 | 0.4 | 0 100 0 | O 100%; stretches Nb–O |
| 547.5 | 18.3 | A″ (∥ b) | 11.5 | 0.0 | 0 100 0 | O 100%; stretches Nb–O |
| 548.8 | 18.2 | A″ (∥ b) | 3.73 | 0.0 | 0 100 0 | O 100%; stretches Nb–O |
| 564.0 | 17.7 | A′ (⊥ b) | 377 | 1.2 | 11 0 89 | O 97%; stretches Nb–O and Ta–O |
| 572.9 | 17.5 | A′ (⊥ b) | 241 | 0.8 | 24 0 76 | O 98%; stretches Ta–O and Nb–O |
| 577.7 | 17.3 | A′ (⊥ b) | 2172 | 7.0 | 58 0 42 | O 97% |
| 598.5 | 16.7 | A′ (⊥ b) | 87.3 | 0.3 | 1 0 99 | O 98% |
| 612.4 | 16.3 | A′ (⊥ b) | 495 | 1.6 | 94 0 6 | O 96% |
| 628.2 | 15.9 | A′ (⊥ b) | 1212 | 3.9 | 54 0 46 | O 97%; stretches Ta–O and Nb–O |
| 637.6 | 15.7 | A″ (∥ b) | 511 | 1.6 | 0 100 0 | O 98%; stretches Ta–O |
| 638.2 | 15.7 | A″ (∥ b) | 713 | 2.3 | 0 100 0 | O 98%; stretches Ta–O |
| 638.5 | 15.7 | A″ (∥ b) | 26.5 | 0.1 | 0 100 0 | O 98%; stretches Ta–O |
| 642.1 | 15.6 | A′ (⊥ b) | 36.2 | 0.1 | 3 0 97 | O 86%; stretches V–O |
| 666.3 | 15.0 | A′ (⊥ b) | 479 | 1.5 | 0 0 100 | O 89%; stretches V–O out of phase |
| 716.6 | 14.0 | A″ (∥ b) | 1888 | 6.1 | 0 100 0 | O 79%, V 21%; stretches V–O out of phase |
| 785.0 | 12.7 | A′ (⊥ b) | 434 | 1.4 | 100 0 0 | O 88%; stretches V–O out of phase |
| 817.7 | 12.2 | A′ (⊥ b) | 0.701 | 0.0 | 100 0 0 | O 97%; stretches Ta–O and Nb–O |
| 823.2 | 12.1 | A′ (⊥ b) | 1.09 | 0.0 | 0 0 100 | O 91% |
| 828.5 | 12.1 | A′ (⊥ b) | 285 | 0.9 | 100 0 0 | O 92%; stretches V–O symmetrically |
| 836.3 | 12.0 | A″ (∥ b) | 2.69 | 0.0 | 0 100 0 | O 67%, V 33%; stretches V–O out of phase |
| 842.6 | 11.9 | A″ (∥ b) | 0.401 | 0.0 | 0 100 0 | O 67%, V 33%; stretches V–O out of phase |
| 847.9 | 11.8 | A′ (⊥ b) | 0.0930 | 0.0 | 21 0 79 | O 97%; stretches Nb–O and Ta–O |
| 848.6 | 11.8 | A′ (⊥ b) | 0.263 | 0.0 | 100 0 0 | O 97%; stretches Nb–O and Ta–O |
| 852.8 | 11.7 | A′ (⊥ b) | 0.842 | 0.0 | 100 0 0 | O 97%; stretches Nb–O and Ta–O |
| 883.6 | 11.3 | A′ (⊥ b) | 0.0307 | 0.0 | 36 0 64 | O 97%; stretches Ta–O and Nb–O |
| 888.4 | 11.3 | A′ (⊥ b) | 0.0372 | 0.0 | 86 0 14 | O 97%; stretches Ta–O and Nb–O |
| 895.2 | 11.2 | A′ (⊥ b) | 0.0084 | 0.0 | 79 0 21 | O 98%; stretches Ta–O and Nb–O |
| 928.4 | 10.8 | A′ (⊥ b) | 0.513 | 0.0 | 92 0 8 | O 86%; stretches V–O |
| 932.5 | 10.7 | A′ (⊥ b) | 0.142 | 0.0 | 79 0 21 | O 86%; stretches V–O |

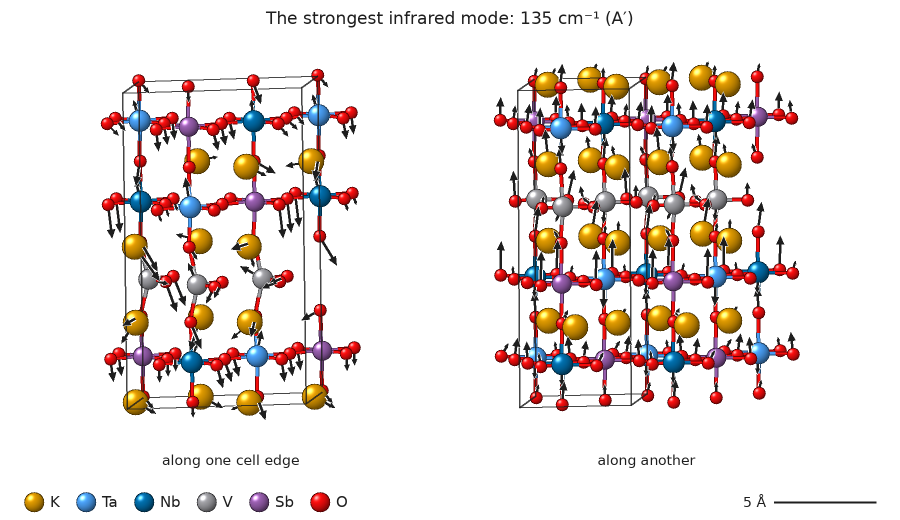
The strongest infrared mode of polymorph S14 of K4TaNbVSbO12, at 135 cm⁻¹ (A′). Its kinetic energy and motion: O 36%, Ta 28%, K 24%. The arrows give the atoms' displacements, much enlarged and seen along two edges of the cell. Those under 15% of the largest are left out.

## The spectrum

A line's oscillator tensor is S(αβ) = 4π(e²/4πε₀) p(α) p(β)/V, with e²/4πε₀ = 14.400 eV Å and V = 740.13 Å³, times 521.47² to put it in cm⁻². With ε∞, from the permittivity's run, in the last row:

| cm⁻¹ | S xx | yy | zz | yz | xz | xy |
| --- | --- | --- | --- | --- | --- | --- |
| 73.5 | 0 | 6 | 0 | 0 | 0 | 0 |
| 75.4 | 109 | 0 | 5531 | 0 | -775 | 0 |
| 81.5 | 0 | 3523 | 0 | 0 | 0 | 0 |
| 83.5 | 2574 | 0 | 4039 | 0 | -3225 | 0 |
| 98.2 | 1363 | 0 | 19138 | 0 | 5108 | 0 |
| 102.6 | 0 | 6996 | 0 | 0 | 0 | 0 |
| 103.2 | 104 | 0 | 3217 | 0 | -580 | 0 |
| 103.5 | 0 | 51 | 0 | 0 | 0 | 0 |
| 117.9 | 0 | 64681 | 0 | 0 | 0 | 0 |
| 122.6 | 47583 | 0 | 17485 | 0 | -28844 | 0 |
| 134.5 | 9600 | 0 | 637926 | 0 | -78257 | 0 |
| 149.3 | 0 | 78833 | 0 | 0 | 0 | 0 |
| 150.9 | 0 | 4502 | 0 | 0 | 0 | 0 |
| 151.7 | 5863 | 0 | 244 | 0 | 1197 | 0 |
| 154.3 | 6617 | 0 | 35 | 0 | 482 | 0 |
| 156.6 | 406 | 0 | 19262 | 0 | -2796 | 0 |
| 157.9 | 14838 | 0 | 10 | 0 | -390 | 0 |
| 158.8 | 0 | 995 | 0 | 0 | 0 | 0 |
| 159.9 | 20902 | 0 | 7894 | 0 | -12845 | 0 |
| 160.7 | 0 | 34647 | 0 | 0 | 0 | 0 |
| 163.3 | 26486 | 0 | 8951 | 0 | 15398 | 0 |
| 164.7 | 16554 | 0 | 51696 | 0 | -29254 | 0 |
| 166.3 | 12702 | 0 | 3817 | 0 | -6963 | 0 |
| 168.0 | 130 | 0 | 36807 | 0 | -2183 | 0 |
| 169.9 | 1008 | 0 | 2575 | 0 | 1611 | 0 |
| 170.5 | 3498 | 0 | 4 | 0 | 119 | 0 |
| 171.6 | 16572 | 0 | 9205 | 0 | -12351 | 0 |
| 172.3 | 280 | 0 | 11763 | 0 | -1814 | 0 |
| 173.5 | 0 | 164675 | 0 | 0 | 0 | 0 |
| 174.0 | 2824 | 0 | 3488 | 0 | -3138 | 0 |
| 175.7 | 0 | 365 | 0 | 0 | 0 | 0 |
| 175.8 | 223 | 0 | 23 | 0 | 71 | 0 |
| 176.1 | 54 | 0 | 6561 | 0 | 594 | 0 |
| 177.8 | 0 | 5586 | 0 | 0 | 0 | 0 |
| 179.4 | 7 | 0 | 2186 | 0 | -124 | 0 |
| 180.2 | 382 | 0 | 1583 | 0 | 778 | 0 |
| 182.2 | 1292 | 0 | 64932 | 0 | -9159 | 0 |
| 182.9 | 0 | 21 | 0 | 0 | 0 | 0 |
| 184.4 | 0 | 8346 | 0 | 0 | 0 | 0 |
| 185.3 | 6673 | 0 | 9996 | 0 | -8167 | 0 |
| 186.4 | 0 | 908 | 0 | 0 | 0 | 0 |
| 187.6 | 0 | 4711 | 0 | 0 | 0 | 0 |
| 188.2 | 104 | 0 | 108025 | 0 | -3348 | 0 |
| 189.6 | 0 | 5940 | 0 | 0 | 0 | 0 |
| 190.4 | 0 | 2104 | 0 | 0 | 0 | 0 |
| 196.9 | 2965 | 0 | 2324 | 0 | -2625 | 0 |
| 198.4 | 1665 | 0 | 4459 | 0 | -2725 | 0 |
| 199.2 | 10797 | 0 | 114 | 0 | 1111 | 0 |
| 200.6 | 0 | 3064 | 0 | 0 | 0 | 0 |
| 202.3 | 0 | 3554 | 0 | 0 | 0 | 0 |
| 205.1 | 9209 | 0 | 109678 | 0 | -31781 | 0 |
| 205.5 | 0 | 34972 | 0 | 0 | 0 | 0 |
| 206.5 | 0 | 28980 | 0 | 0 | 0 | 0 |
| 207.4 | 91 | 0 | 37570 | 0 | 1853 | 0 |
| 209.2 | 0 | 262 | 0 | 0 | 0 | 0 |
| 210.0 | 0 | 1097 | 0 | 0 | 0 | 0 |
| 210.3 | 23447 | 0 | 58497 | 0 | -37035 | 0 |
| 211.2 | 0 | 132103 | 0 | 0 | 0 | 0 |
| 211.2 | 239 | 0 | 126670 | 0 | 5506 | 0 |
| 213.3 | 0 | 280144 | 0 | 0 | 0 | 0 |
| 217.6 | 0 | 5692 | 0 | 0 | 0 | 0 |
| 219.2 | 0 | 11474 | 0 | 0 | 0 | 0 |
| 220.1 | 37630 | 0 | 11 | 0 | 645 | 0 |
| 221.2 | 17382 | 0 | 1904 | 0 | 5752 | 0 |
| 221.3 | 0 | 10057 | 0 | 0 | 0 | 0 |
| 222.0 | 0 | 3988 | 0 | 0 | 0 | 0 |
| 224.7 | 41722 | 0 | 14 | 0 | 768 | 0 |
| 225.3 | 0 | 1627 | 0 | 0 | 0 | 0 |
| 227.9 | 17945 | 0 | 803 | 0 | 3796 | 0 |
| 229.3 | 95921 | 0 | 13957 | 0 | -36590 | 0 |
| 230.4 | 8069 | 0 | 3201 | 0 | 5083 | 0 |
| 231.3 | 0 | 39982 | 0 | 0 | 0 | 0 |
| 232.9 | 273689 | 0 | 28607 | 0 | 88484 | 0 |
| 241.6 | 0 | 5624 | 0 | 0 | 0 | 0 |
| 242.8 | 51575 | 0 | 48992 | 0 | 50267 | 0 |
| 246.7 | 0 | 1984 | 0 | 0 | 0 | 0 |
| 248.5 | 21351 | 0 | 49355 | 0 | 32462 | 0 |
| 254.7 | 661 | 0 | 9952 | 0 | -2566 | 0 |
| 260.3 | 7413 | 0 | 8686 | 0 | 8024 | 0 |
| 267.8 | 382 | 0 | 25558 | 0 | 3123 | 0 |
| 270.6 | 19063 | 0 | 52470 | 0 | 31626 | 0 |
| 275.4 | 0 | 24 | 0 | 0 | 0 | 0 |
| 277.8 | 123001 | 0 | 15 | 0 | -1366 | 0 |
| 279.7 | 1801 | 0 | 239 | 0 | -657 | 0 |
| 280.7 | 0 | 59051 | 0 | 0 | 0 | 0 |
| 283.2 | 0 | 20361 | 0 | 0 | 0 | 0 |
| 284.5 | 0 | 19910 | 0 | 0 | 0 | 0 |
| 285.6 | 4266 | 0 | 25861 | 0 | 10503 | 0 |
| 287.2 | 0 | 2008 | 0 | 0 | 0 | 0 |
| 291.9 | 10799 | 0 | 11247 | 0 | -11021 | 0 |
| 292.8 | 52 | 0 | 7 | 0 | 18 | 0 |
| 294.2 | 626 | 0 | 7118 | 0 | -2111 | 0 |
| 296.0 | 0 | 123 | 0 | 0 | 0 | 0 |
| 298.7 | 0 | 2962 | 0 | 0 | 0 | 0 |
| 299.3 | 1 | 0 | 20605 | 0 | -152 | 0 |
| 300.9 | 0 | 126 | 0 | 0 | 0 | 0 |
| 302.2 | 0 | 4695 | 0 | 0 | 0 | 0 |
| 305.0 | 0 | 1805 | 0 | 0 | 0 | 0 |
| 305.8 | 4431 | 0 | 1666 | 0 | -2717 | 0 |
| 306.3 | 1102 | 0 | 625 | 0 | -830 | 0 |
| 308.0 | 0 | 101 | 0 | 0 | 0 | 0 |
| 310.8 | 2298 | 0 | 4101 | 0 | -3070 | 0 |
| 313.6 | 0 | 13110 | 0 | 0 | 0 | 0 |
| 314.1 | 38 | 0 | 2 | 0 | -10 | 0 |
| 320.6 | 0 | 2 | 0 | 0 | 0 | 0 |
| 329.9 | 0 | 131 | 0 | 0 | 0 | 0 |
| 331.1 | 0 | 63 | 0 | 0 | 0 | 0 |
| 335.5 | 11489 | 0 | 16 | 0 | 427 | 0 |
| 344.9 | 1 | 0 | 2910 | 0 | 53 | 0 |
| 358.2 | 0 | 38 | 0 | 0 | 0 | 0 |
| 359.2 | 0 | 32 | 0 | 0 | 0 | 0 |
| 361.3 | 45 | 0 | 999 | 0 | 213 | 0 |
| 362.2 | 3 | 0 | 31 | 0 | 9 | 0 |
| 368.7 | 0 | 32 | 0 | 0 | 0 | 0 |
| 377.3 | 21 | 0 | 953 | 0 | 141 | 0 |
| 386.3 | 71 | 0 | 1013 | 0 | 269 | 0 |
| 392.2 | 0 | 92395 | 0 | 0 | 0 | 0 |
| 394.8 | 0 | 4387 | 0 | 0 | 0 | 0 |
| 395.4 | 1 | 0 | 0 | 0 | 0 | 0 |
| 400.0 | 0 | 8247 | 0 | 0 | 0 | 0 |
| 400.9 | 16 | 0 | 4 | 0 | -8 | 0 |
| 401.3 | 0 | 36 | 0 | 0 | 0 | 0 |
| 402.5 | 11 | 0 | 199 | 0 | 48 | 0 |
| 406.3 | 654 | 0 | 313 | 0 | -452 | 0 |
| 406.5 | 0 | 408 | 0 | 0 | 0 | 0 |
| 418.0 | 478 | 0 | 92 | 0 | 209 | 0 |
| 419.0 | 9 | 0 | 135 | 0 | 34 | 0 |
| 427.8 | 39602 | 0 | 6 | 0 | -472 | 0 |
| 429.5 | 0 | 1266 | 0 | 0 | 0 | 0 |
| 431.0 | 0 | 8 | 0 | 0 | 0 | 0 |
| 435.2 | 568 | 0 | 199 | 0 | -336 | 0 |
| 439.8 | 8696 | 0 | 45 | 0 | 626 | 0 |
| 442.5 | 6086 | 0 | 355 | 0 | -1470 | 0 |
| 443.5 | 3422 | 0 | 50 | 0 | 414 | 0 |
| 446.5 | 12 | 0 | 2 | 0 | 5 | 0 |
| 448.4 | 4629 | 0 | 0 | 0 | -34 | 0 |
| 450.1 | 242 | 0 | 583 | 0 | -375 | 0 |
| 453.6 | 82 | 0 | 728 | 0 | 244 | 0 |
| 456.3 | 251 | 0 | 5195 | 0 | 1142 | 0 |
| 464.9 | 2430 | 0 | 61 | 0 | -386 | 0 |
| 501.2 | 1160 | 0 | 5107 | 0 | -2434 | 0 |
| 511.3 | 0 | 1926 | 0 | 0 | 0 | 0 |
| 512.1 | 789 | 0 | 958 | 0 | 869 | 0 |
| 514.4 | 0 | 5835 | 0 | 0 | 0 | 0 |
| 517.1 | 0 | 215369 | 0 | 0 | 0 | 0 |
| 519.4 | 3915 | 0 | 18650 | 0 | -8545 | 0 |
| 522.8 | 4927 | 0 | 4334 | 0 | -4621 | 0 |
| 525.8 | 57678 | 0 | 214764 | 0 | -111297 | 0 |
| 545.7 | 0 | 24787 | 0 | 0 | 0 | 0 |
| 547.5 | 0 | 2361 | 0 | 0 | 0 | 0 |
| 548.8 | 0 | 763 | 0 | 0 | 0 | 0 |
| 564.0 | 8462 | 0 | 68661 | 0 | 24105 | 0 |
| 572.9 | 11840 | 0 | 37429 | 0 | 21052 | 0 |
| 577.7 | 259908 | 0 | 184538 | 0 | 219004 | 0 |
| 598.5 | 133 | 0 | 17733 | 0 | -1538 | 0 |
| 612.4 | 95061 | 0 | 6113 | 0 | 24106 | 0 |
| 628.2 | 133492 | 0 | 114498 | 0 | -123631 | 0 |
| 637.6 | 0 | 104518 | 0 | 0 | 0 | 0 |
| 638.2 | 0 | 145798 | 0 | 0 | 0 | 0 |
| 638.5 | 0 | 5415 | 0 | 0 | 0 | 0 |
| 642.1 | 216 | 0 | 7192 | 0 | -1245 | 0 |
| 666.3 | 397 | 0 | 97577 | 0 | -6224 | 0 |
| 716.6 | 0 | 386234 | 0 | 0 | 0 | 0 |
| 785.0 | 88751 | 0 | 0 | 0 | 9 | 0 |
| 817.7 | 143 | 0 | 0 | 0 | 4 | 0 |
| 823.2 | 1 | 0 | 223 | 0 | -11 | 0 |
| 828.5 | 58259 | 0 | 0 | 0 | -1 | 0 |
| 836.3 | 0 | 551 | 0 | 0 | 0 | 0 |
| 842.6 | 0 | 82 | 0 | 0 | 0 | 0 |
| 847.9 | 4 | 0 | 15 | 0 | -8 | 0 |
| 848.6 | 54 | 0 | 0 | 0 | 2 | 0 |
| 852.8 | 172 | 0 | 0 | 0 | -6 | 0 |
| 883.6 | 2 | 0 | 4 | 0 | -3 | 0 |
| 888.4 | 7 | 0 | 1 | 0 | 3 | 0 |
| 895.2 | 1 | 0 | 0 | 0 | -1 | 0 |
| 928.4 | 96 | 0 | 9 | 0 | -29 | 0 |
| 932.5 | 23 | 0 | 6 | 0 | -12 | 0 |
| ε∞ | 4.477 | 4.727 | 5.039 | 0.000 | -0.023 | 0.000 |

Each line is a damped oscillator, which adds S/(ω₀² − ω² − iγω) to ε∞. A harmonic calculation gives no γ, so for drawing and tabulating the curves it is set to 3 cm⁻¹ plus 2% of ω₀, which is a setting and not a result. The peaks' heights rest on that, and their areas don't. With the complex index N = √ε, the reflectivity at normal incidence is |(N − 1)/(N + 1)|² and the absorption coefficient is 4πω Im N, with ω in cm⁻¹. Where a line is strong enough for its longitudinal frequency to lie well above it compared with the damping, the real part of the permittivity along its polarisation is negative over much of the range between the two, so light of that polarisation is strongly reflected there (a reststrahlen band), with a peak reflectivity that depends on the assumed damping. The permittivity has off-diagonal entries, which mix the polarisations, so these curves from its diagonal are approximate.

| cm⁻¹ | ε xx (real, imaginary) | ε yy (real, imaginary) | ε zz (real, imaginary) | Reflectivity along x, y, z (%) | Mean absorption (cm⁻¹) |
| --- | --- | --- | --- | --- | --- |
| 10 | 30.24, 0.05 | 39.00, 0.08 | 71.92, 0.18 | 47.9 52.4 62.3 | 0.897 |
| 20 | 30.47, 0.10 | 39.37, 0.15 | 72.90, 0.38 | 48.1 52.6 62.5 | 3.68 |
| 30 | 30.88, 0.16 | 40.02, 0.24 | 74.61, 0.61 | 48.3 52.9 62.8 | 8.69 |
| 40 | 31.49, 0.23 | 41.00, 0.35 | 77.21, 0.90 | 48.7 53.3 63.3 | 16.6 |
| 50 | 32.36, 0.32 | 42.40, 0.50 | 81.04, 1.31 | 49.1 53.8 64.0 | 29.1 |
| 60 | 33.60, 0.45 | 44.42, 0.72 | 86.82, 2.02 | 49.8 54.6 65.0 | 50.7 |
| 70 | 35.54, 0.76 | 47.63, 1.23 | 97.54, 5.03 | 50.8 55.8 66.6 | 119 |
| 80 | 39.24, 2.90 | 53.46, 8.06 | 98.17, 9.90 | 52.6 57.9 66.8 | 429 |
| 90 | 37.24, 2.00 | 52.64, 2.89 | 111.49, 9.16 | 51.7 57.5 68.5 | 300 |
| 100 | 40.66, 3.73 | 66.02, 10.19 | 104.32, 34.93 | 53.2 61.2 68.6 | 1091 |
| 110 | 50.28, 4.35 | 75.58, 13.68 | 143.09, 15.82 | 56.8 63.3 71.6 | 806 |
| 120 | 75.29, 38.92 | 2.11, 64.54 | 221.30, 46.76 | 65.5 70.1 76.7 | 4688 |
| 130 | 24.33, 13.91 | 40.79, 8.98 | 425.91, 243.20 | 47.9 53.8 84.0 | 4214 |
| 140 | 33.21, 7.88 | 70.74, 13.45 | -276.10, 181.28 | 50.3 62.4 93.9 | 11076 |
| 150 | 56.32, 16.32 | 41.06, 95.11 | -62.98, 38.87 | 59.5 72.0 88.2 | 9390 |
| 160 | 47.53, 57.40 | 54.23, 51.39 | 7.30, 58.67 | 65.7 65.0 67.8 | 8018 |
| 170 | 8.61, 36.84 | 96.87, 77.15 | -24.20, 76.10 | 60.2 71.2 76.9 | 10473 |
| 180 | 18.83, 11.57 | -15.98, 43.13 | 26.18, 74.33 | 43.7 71.7 69.3 | 9029 |
| 190 | 32.59, 9.55 | 25.99, 27.41 | -49.67, 92.09 | 50.4 54.9 81.9 | 9581 |
| 200 | 45.78, 20.14 | 82.31, 41.84 | 25.49, 57.77 | 57.3 66.6 65.6 | 6730 |
| 210 | 59.49, 32.54 | 94.92, 204.43 | -51.03, 163.05 | 62.4 79.9 83.5 | 18164 |
| 220 | 88.11, 69.91 | -112.27, 76.94 | -76.88, 31.01 | 70.0 90.4 92.1 | 21722 |
| 230 | 51.26, 181.64 | -58.38, 37.12 | -37.17, 32.79 | 79.3 87.6 82.1 | 22027 |
| 240 | -70.59, 66.10 | -45.96, 13.38 | -24.51, 32.30 | 86.2 92.3 76.0 | 21814 |
| 250 | -52.70, 28.83 | -30.66, 6.46 | -45.79, 35.94 | 88.2 93.1 84.5 | 21245 |
| 260 | -24.23, 15.23 | -17.87, 4.61 | -30.50, 18.49 | 81.8 89.5 83.9 | 16505 |
| 270 | -3.74, 25.23 | -5.63, 7.06 | -32.62, 36.83 | 60.1 58.7 79.4 | 14620 |
| 280 | -42.25, 46.42 | -1.91, 35.06 | -31.20, 12.64 | 81.7 63.2 88.0 | 20224 |
| 290 | -31.74, 12.54 | -27.01, 12.18 | -28.71, 14.87 | 88.3 86.1 85.1 | 20147 |
| 300 | -23.31, 5.42 | -16.41, 6.56 | -30.09, 12.79 | 91.4 84.3 87.3 | 18336 |
| 310 | -18.20, 4.27 | -12.24, 5.58 | -25.91, 5.16 | 90.4 80.6 92.9 | 16874 |
| 320 | -13.49, 2.18 | -12.26, 3.04 | -20.99, 2.18 | 92.2 88.1 95.8 | 15819 |
| 330 | -9.24, 2.81 | -8.28, 1.53 | -16.83, 1.46 | 84.2 89.4 96.1 | 13920 |
| 340 | -10.17, 2.83 | -5.42, 1.15 | -13.66, 1.49 | 85.9 86.0 94.7 | 13188 |
| 350 | -7.40, 1.15 | -2.95, 1.09 | -12.07, 1.32 | 90.5 73.8 94.4 | 11660 |
| 360 | -5.28, 0.84 | -0.53, 1.26 | -9.91, 1.10 | 89.1 29.3 93.8 | 9698 |
| 370 | -3.58, 0.72 | 2.36, 1.86 | -8.20, 0.86 | 85.0 10.0 93.7 | 8270 |
| 380 | -2.07, 0.69 | 6.83, 4.32 | -6.74, 0.92 | 74.2 24.9 91.3 | 7721 |
| 390 | -0.64, 0.73 | 7.80, 20.17 | -5.51, 0.79 | 41.8 49.4 90.3 | 9608 |
| 400 | 0.89, 0.92 | -10.72, 9.92 | -4.12, 0.66 | 4.5 69.7 88.1 | 10115 |
| 410 | 2.59, 1.45 | -6.39, 2.89 | -2.94, 0.64 | 8.7 75.6 83.0 | 8150 |
| 420 | 5.16, 3.66 | -3.08, 1.47 | -1.73, 0.63 | 20.9 68.8 71.4 | 6865 |
| 430 | 0.07, 8.31 | -1.13, 1.22 | -0.50, 0.66 | 38.9 44.1 38.7 | 7256 |
| 440 | -0.30, 5.41 | 0.40, 0.87 | 0.74, 0.85 | 33.5 8.6 4.8 | 4900 |
| 450 | -1.21, 3.02 | 1.86, 0.80 | 1.98, 1.35 | 35.5 4.1 6.9 | 4211 |
| 460 | 0.59, 1.51 | 3.27, 0.84 | 2.20, 1.54 | 11.0 9.1 8.2 | 2779 |
| 470 | 1.77, 1.12 | 4.79, 1.01 | 3.75, 1.11 | 5.4 14.5 11.3 | 1804 |
| 480 | 3.19, 0.88 | 6.63, 1.37 | 5.62, 1.30 | 8.9 20.0 17.3 | 1575 |
| 490 | 4.62, 0.99 | 9.17, 2.22 | 7.97, 1.92 | 13.9 26.2 23.6 | 1909 |
| 500 | 6.18, 1.45 | 13.29, 4.74 | 10.93, 3.65 | 19.0 34.2 30.3 | 3088 |
| 510 | 8.20, 2.46 | 18.94, 16.04 | 15.50, 6.84 | 24.6 46.8 38.0 | 6387 |
| 520 | 9.98, 6.78 | -8.45, 27.25 | 19.12, 21.81 | 32.6 64.7 50.7 | 16433 |
| 530 | 2.92, 7.40 | -8.51, 7.61 | -9.29, 23.91 | 31.5 67.5 64.7 | 19811 |
| 540 | 5.49, 3.25 | -3.06, 4.97 | -4.61, 7.86 | 20.5 48.7 54.2 | 12207 |
| 550 | 9.34, 3.40 | -3.52, 4.37 | 2.90, 6.25 | 27.6 52.8 28.2 | 9442 |
| 560 | 14.12, 6.46 | -1.42, 1.92 | 8.87, 12.38 | 36.4 41.8 40.1 | 9390 |
| 570 | 18.77, 17.35 | 0.63, 1.31 | 5.92, 20.54 | 47.7 9.2 50.4 | 12566 |
| 580 | -5.39, 30.08 | 2.31, 1.16 | -12.42, 24.91 | 63.3 6.8 67.7 | 22100 |
| 590 | -7.92, 10.09 | 3.92, 1.24 | -12.29, 8.91 | 63.1 12.1 74.1 | 17880 |
| 600 | -0.70, 7.06 | 5.71, 1.55 | -7.84, 6.14 | 38.7 17.8 68.4 | 13267 |
| 610 | 1.94, 13.12 | 8.00, 2.34 | -4.09, 4.92 | 44.2 24.0 55.0 | 12979 |
| 620 | -2.35, 12.64 | 11.39, 4.58 | -0.49, 7.56 | 50.3 31.7 39.0 | 14106 |
| 630 | -9.59, 15.29 | 15.40, 13.13 | -6.85, 12.74 | 64.5 43.1 59.7 | 22532 |
| 640 | -10.83, 5.43 | -2.82, 24.33 | -7.98, 5.69 | 78.2 59.0 70.0 | 26983 |
| 650 | -7.56, 2.40 | -7.48, 8.27 | -4.87, 4.01 | 82.4 63.5 62.3 | 22321 |
| 660 | -5.41, 1.42 | -2.97, 3.71 | -2.31, 6.84 | 83.2 50.6 44.8 | 17952 |
| 670 | -3.99, 0.98 | 0.35, 2.60 | -8.75, 8.22 | 82.6 19.6 67.2 | 17680 |
| 680 | -2.91, 0.72 | 3.22, 2.61 | -8.36, 2.93 | 81.0 14.6 81.6 | 15196 |
| 690 | -2.06, 0.58 | 6.43, 3.65 | -6.44, 1.40 | 77.5 23.0 86.5 | 13571 |
| 700 | -1.35, 0.49 | 10.78, 7.15 | -5.13, 0.86 | 70.8 33.9 88.4 | 13170 |
| 710 | -0.73, 0.44 | 13.58, 20.09 | -4.18, 0.61 | 57.6 48.8 89.2 | 15615 |
| 720 | -0.16, 0.43 | -11.53, 27.22 | -3.46, 0.46 | 31.0 67.2 89.5 | 20969 |
| 730 | 0.39, 0.44 | -14.71, 9.41 | -2.87, 0.37 | 6.4 77.5 89.4 | 18420 |
| 740 | 0.95, 0.50 | -10.33, 3.96 | -2.38, 0.31 | 1.5 81.8 88.9 | 15692 |
| 750 | 1.59, 0.64 | -7.47, 2.14 | -1.96, 0.26 | 2.7 83.8 88.2 | 13858 |
| 760 | 2.38, 0.98 | -5.63, 1.35 | -1.59, 0.23 | 6.3 84.7 87.1 | 12618 |
| 770 | 3.42, 1.94 | -4.35, 0.94 | -1.26, 0.20 | 12.5 84.9 85.7 | 12036 |
| 780 | 3.52, 5.00 | -3.41, 0.69 | -0.97, 0.18 | 23.7 84.6 83.5 | 13013 |
| 790 | -1.16, 5.01 | -2.67, 0.54 | -0.71, 0.16 | 37.0 83.8 80.4 | 14107 |
| 800 | -0.92, 2.17 | -2.08, 0.43 | -0.46, 0.14 | 32.9 82.5 75.3 | 11454 |
| 810 | 0.35, 1.63 | -1.59, 0.36 | -0.24, 0.13 | 14.1 80.5 65.8 | 8781 |
| 820 | 1.26, 2.55 | -1.17, 0.31 | -0.04, 0.13 | 14.6 77.3 44.4 | 7837 |
| 830 | -0.63, 3.84 | -0.81, 0.28 | 0.14, 0.12 | 31.4 71.6 19.4 | 8931 |
| 840 | -1.52, 1.76 | -0.53, 0.26 | 0.31, 0.10 | 44.8 64.6 8.0 | 7841 |
| 850 | -0.84, 0.82 | -0.27, 0.21 | 0.48, 0.10 | 45.5 55.7 3.4 | 5784 |
| 860 | -0.30, 0.48 | -0.02, 0.18 | 0.63, 0.09 | 36.2 35.0 1.4 | 3697 |
| 870 | 0.11, 0.33 | 0.20, 0.16 | 0.78, 0.08 | 17.1 13.3 0.5 | 2015 |
| 880 | 0.42, 0.24 | 0.41, 0.14 | 0.91, 0.08 | 5.0 5.0 0.1 | 1214 |
| 890 | 0.67, 0.19 | 0.59, 0.13 | 1.04, 0.07 | 1.3 1.9 0.0 | 871 |
| 900 | 0.87, 0.16 | 0.76, 0.12 | 1.16, 0.07 | 0.3 0.6 0.2 | 684 |
| 910 | 1.05, 0.13 | 0.91, 0.11 | 1.27, 0.06 | 0.1 0.1 0.4 | 566 |
| 920 | 1.21, 0.12 | 1.05, 0.10 | 1.38, 0.06 | 0.3 0.1 0.7 | 487 |
| 930 | 1.34, 0.11 | 1.19, 0.09 | 1.49, 0.06 | 0.6 0.2 1.0 | 430 |
| 940 | 1.47, 0.09 | 1.31, 0.08 | 1.58, 0.05 | 0.9 0.5 1.3 | 377 |
| 950 | 1.58, 0.08 | 1.43, 0.08 | 1.68, 0.05 | 1.3 0.8 1.7 | 336 |
| 960 | 1.69, 0.07 | 1.53, 0.07 | 1.77, 0.05 | 1.7 1.2 2.0 | 304 |
| 970 | 1.78, 0.07 | 1.63, 0.07 | 1.85, 0.05 | 2.1 1.5 2.3 | 277 |
| 980 | 1.87, 0.06 | 1.73, 0.06 | 1.93, 0.04 | 2.4 1.9 2.7 | 255 |
| 990 | 1.95, 0.06 | 1.82, 0.06 | 2.01, 0.04 | 2.8 2.2 3.0 | 236 |
| 1000 | 2.03, 0.05 | 1.91, 0.06 | 2.08, 0.04 | 3.1 2.6 3.3 | 220 |
| 1010 | 2.11, 0.05 | 1.99, 0.05 | 2.16, 0.04 | 3.4 2.9 3.6 | 205 |
| 1020 | 2.18, 0.05 | 2.06, 0.05 | 2.23, 0.04 | 3.7 3.2 3.9 | 193 |
| 1030 | 2.24, 0.04 | 2.14, 0.05 | 2.29, 0.03 | 4.0 3.5 4.2 | 181 |
| 1040 | 2.30, 0.04 | 2.21, 0.04 | 2.36, 0.03 | 4.2 3.8 4.5 | 171 |
| 1050 | 2.36, 0.04 | 2.27, 0.04 | 2.42, 0.03 | 4.5 4.1 4.7 | 162 |
| 1060 | 2.42, 0.04 | 2.34, 0.04 | 2.48, 0.03 | 4.7 4.4 5.0 | 153 |
| 1070 | 2.47, 0.03 | 2.40, 0.04 | 2.53, 0.03 | 4.9 4.6 5.2 | 146 |
| 1080 | 2.52, 0.03 | 2.45, 0.04 | 2.59, 0.03 | 5.2 4.9 5.4 | 139 |

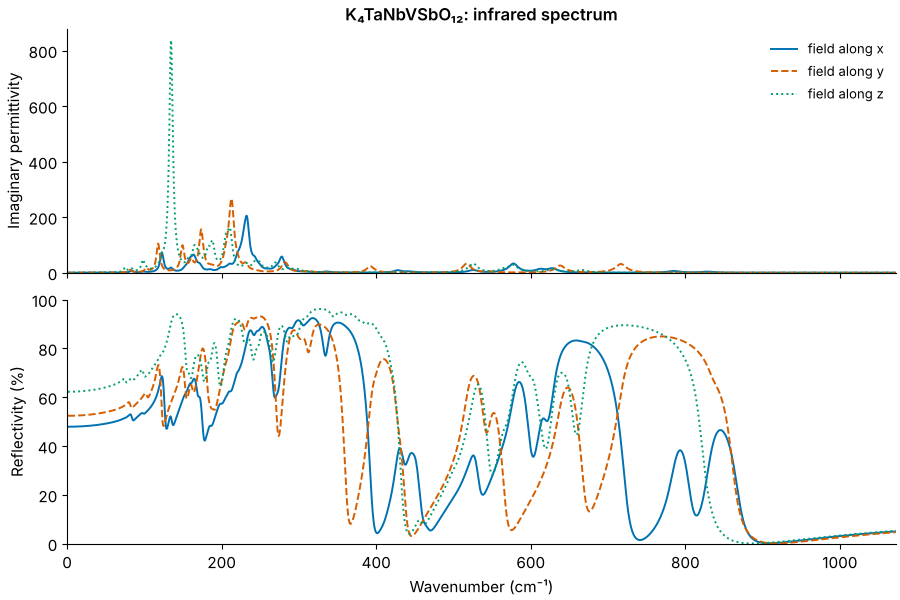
The imaginary permittivity (top) and the reflectivity at normal incidence (bottom) of polymorph S14 of K4TaNbVSbO12, for light polarised along each Cartesian axis. Each line has an assumed width of 3 cm⁻¹ plus 2% of its frequency.

Without damping, the widest bands of negative permittivity are 628–723 cm⁻¹ along x; 717–836 cm⁻¹ along y; 667–820 cm⁻¹ along z.

## Error bars

The whole strength is 31045 ± 678 km/mol per formula unit. Worked out again, it changes by 677.3 with the Born charges raised by the program's estimate of their error.

The error bars are numerical, and rounded up. They leave out the functional's own error, which is usually the larger, and all effects of temperature.

## Limits

Widths are assumed. Overtones, combinations, free carriers and the shifts that a powder's grains cause are left out.
